# Local structure and the atoms' vibrations: BaTi4Ge8, polymorph S1

BaTi4Ge8 is treated as an alloy, with no charges.

The phonons here are calculated in the learned interatomic potential that was used for the structure search.

Total scattering and X-ray absorption fine structure see distances between atoms, blurred by vibration. Neighbours tend to move together, so the blur is less than their separate motions would give. For two atoms joined by the unit vector d, the mean square relative displacement is σ² = d·U₁·d + d·U₂·d − 2⟨(d·u₁)(d·u₂)⟩, where U is an atom's own mean square displacement and the last term is summed over all the phonons with their phases.

## Polymorph S1

The phonons are the learned potential's, from a supercell of 2054 atoms and a mesh of 18×10×4 wave vectors. Distances are those of its static structure, with no thermal expansion.

### Near contacts

Each row is a set of contacts that symmetry makes equal, in the first shell of its two elements. Two elements are listed if their shortest distance is within 1.25 times the larger of their nearest-neighbour distances. A shell ends at the widest gap in their distances that begins within 1.35 times the shortest. σ² is in Å². The last column is the share of the two atoms' separate motion at 300 K that their moving together removes.

| Pair | Length (Å) | In the primitive cell | σ² at 20 K | σ² at 100 K | σ² at 200 K | σ² at 300 K | σ² at 450 K | σ² at 600 K | Correlation |
| --- | --- | --- | --- | --- | --- | --- | --- | --- | --- |
| Ti–Ge | 2.509 | 1 | 0.0020 | 0.0021 | 0.0027 | 0.0036 | 0.0050 | 0.0065 | 65% |
| Ti–Ge | 2.574 | 1 | 0.0024 | 0.0027 | 0.0036 | 0.0049 | 0.0070 | 0.0091 | 69% |
| Ti–Ge | 2.621 | 2 | 0.0025 | 0.0028 | 0.0039 | 0.0053 | 0.0075 | 0.0099 | 63% |
| Ti–Ge | 2.639 | 4 | 0.0025 | 0.0028 | 0.0039 | 0.0052 | 0.0075 | 0.0098 | 51% |
| Ti–Ge | 2.647 | 4 | 0.0025 | 0.0028 | 0.0039 | 0.0053 | 0.0076 | 0.0100 | 51% |
| Ti–Ge | 2.656 | 4 | 0.0025 | 0.0027 | 0.0038 | 0.0051 | 0.0073 | 0.0096 | 46% |
| Ti–Ge | 2.659 | 4 | 0.0027 | 0.0030 | 0.0043 | 0.0059 | 0.0085 | 0.0111 | 56% |
| Ti–Ge | 2.663 | 4 | 0.0026 | 0.0030 | 0.0042 | 0.0058 | 0.0083 | 0.0108 | 54% |
| Ti–Ge | 2.671 | 4 | 0.0025 | 0.0028 | 0.0040 | 0.0054 | 0.0078 | 0.0102 | 45% |
| Ti–Ge | 2.693 | 2 | 0.0025 | 0.0028 | 0.0040 | 0.0055 | 0.0078 | 0.0103 | 43% |
| Ti–Ge | 2.694 | 4 | 0.0027 | 0.0031 | 0.0044 | 0.0061 | 0.0088 | 0.0116 | 44% |
| Ti–Ge | 2.725 | 4 | 0.0029 | 0.0034 | 0.0050 | 0.0069 | 0.0100 | 0.0131 | 43% |
| Ti–Ge | 2.725 | 2 | 0.0026 | 0.0030 | 0.0044 | 0.0060 | 0.0086 | 0.0113 | 40% |
| Ti–Ge | 2.727 | 2 | 0.0027 | 0.0033 | 0.0049 | 0.0068 | 0.0098 | 0.0129 | 42% |
| Ti–Ge | 2.742 | 2 | 0.0027 | 0.0032 | 0.0046 | 0.0063 | 0.0091 | 0.0120 | 38% |
| Ti–Ge | 2.756 | 2 | 0.0030 | 0.0035 | 0.0052 | 0.0072 | 0.0105 | 0.0138 | 39% |
| Ti–Ge | 2.756 | 2 | 0.0029 | 0.0035 | 0.0051 | 0.0071 | 0.0103 | 0.0136 | 40% |
| Ti–Ge | 2.779 | 4 | 0.0029 | 0.0034 | 0.0050 | 0.0070 | 0.0101 | 0.0132 | 35% |
| Ti–Ge | 2.785 | 2 | 0.0029 | 0.0035 | 0.0051 | 0.0072 | 0.0104 | 0.0137 | 36% |
| Ti–Ge | 2.807 | 2 | 0.0027 | 0.0032 | 0.0048 | 0.0066 | 0.0095 | 0.0125 | 39% |
| Ti–Ge | 2.880 | 2 | 0.0031 | 0.0039 | 0.0059 | 0.0084 | 0.0122 | 0.0160 | 30% |
| Ti–Ge | 2.928 | 2 | 0.0030 | 0.0036 | 0.0055 | 0.0077 | 0.0112 | 0.0147 | 26% |
| Ti–Ge | 2.933 | 2 | 0.0033 | 0.0041 | 0.0065 | 0.0092 | 0.0134 | 0.0177 | 25% |
| Ti–Ge | 3.042 | 2 | 0.0033 | 0.0044 | 0.0069 | 0.0099 | 0.0144 | 0.0190 | 19% |
| Ti–Ge | 3.138 | 2 | 0.0045 | 0.0075 | 0.0131 | 0.0191 | 0.0282 | 0.0375 | 3% |
| Ti–Ge | 3.346 | 2 | 0.0042 | 0.0067 | 0.0116 | 0.0169 | 0.0250 | 0.0331 | 3% |
| Ba–Ti | 4.031 | 2 | 0.0036 | 0.0059 | 0.0102 | 0.0149 | 0.0220 | 0.0292 | 15% |
| Ba–Ti | 4.215 | 2 | 0.0035 | 0.0058 | 0.0101 | 0.0146 | 0.0216 | 0.0287 | 13% |
| Ge–Ge | 2.523 | 4 | 0.0023 | 0.0026 | 0.0038 | 0.0053 | 0.0076 | 0.0101 | 65% |
| Ge–Ge | 2.525 | 4 | 0.0023 | 0.0026 | 0.0039 | 0.0054 | 0.0078 | 0.0102 | 63% |
| Ge–Ge | 2.526 | 2 | 0.0021 | 0.0024 | 0.0034 | 0.0046 | 0.0066 | 0.0086 | 56% |
| Ge–Ge | 2.567 | 2 | 0.0022 | 0.0026 | 0.0038 | 0.0053 | 0.0076 | 0.0100 | 56% |
| Ge–Ge | 2.589 | 4 | 0.0023 | 0.0026 | 0.0038 | 0.0052 | 0.0075 | 0.0099 | 50% |
| Ge–Ge | 2.595 | 4 | 0.0023 | 0.0026 | 0.0038 | 0.0053 | 0.0076 | 0.0100 | 49% |
| Ge–Ge | 2.607 | 1 | 0.0029 | 0.0038 | 0.0060 | 0.0086 | 0.0126 | 0.0167 | 64% |
| Ge–Ge | 2.713 | 1 | 0.0037 | 0.0055 | 0.0095 | 0.0138 | 0.0204 | 0.0271 | 49% |
| Ba–Ge | 3.268 | 4 | 0.0028 | 0.0041 | 0.0070 | 0.0102 | 0.0151 | 0.0200 | 44% |
| Ba–Ge | 3.289 | 4 | 0.0028 | 0.0042 | 0.0073 | 0.0105 | 0.0156 | 0.0207 | 41% |
| Ba–Ge | 3.546 | 4 | 0.0032 | 0.0055 | 0.0098 | 0.0144 | 0.0214 | 0.0284 | 22% |
| Ba–Ge | 3.573 | 2 | 0.0034 | 0.0059 | 0.0106 | 0.0155 | 0.0231 | 0.0307 | 17% |
| Ba–Ge | 3.595 | 4 | 0.0032 | 0.0056 | 0.0101 | 0.0148 | 0.0220 | 0.0292 | 22% |
| Ba–Ge | 3.613 | 2 | 0.0033 | 0.0058 | 0.0103 | 0.0152 | 0.0225 | 0.0299 | 14% |
| Ba–Ba | 3.691 | 1 | 0.0027 | 0.0050 | 0.0093 | 0.0136 | 0.0203 | 0.0270 | 28% |
| Ba–Ba | 3.691 | 1 | 0.0026 | 0.0045 | 0.0082 | 0.0121 | 0.0180 | 0.0239 | 27% |
| Ba–Ba | 3.879 | 2 | 0.0026 | 0.0047 | 0.0085 | 0.0125 | 0.0185 | 0.0247 | 28% |

Where a shell is narrow, a measurement sees its thermal σ² and the static variance of its lengths added together. By kind, and split at any gap of over 0.2 Å, these are:

| Pair | Contacts in the primitive cell | Mean length (Å) | Static variance (Å²) | Thermal σ² at 20 K (Å²) | At 300 K | Range of lengths (Å) | Range of σ² at 300 K |
| --- | --- | --- | --- | --- | --- | --- | --- |
| Ti–Ge from 2.51 Å | 66 | 2.738 | 0.0151 | 0.0028 | 0.0067 | 2.509 to 3.138 | 0.0036 to 0.0191 |
| Ti–Ge from 3.35 Å | 2 | 3.346 | 0.0000 | 0.0042 | 0.0169 | 3.346 to 3.346 | 0.0169 to 0.0169 |
| Ba–Ti | 4 | 4.123 | 0.0085 | 0.0036 | 0.0148 | 4.031 to 4.215 | 0.0146 to 0.0149 |
| Ge–Ge | 22 | 2.565 | 0.0021 | 0.0024 | 0.0058 | 2.523 to 2.713 | 0.0046 to 0.0138 |
| Ba–Ge from 3.27 Å | 8 | 3.279 | 0.0001 | 0.0028 | 0.0104 | 3.268 to 3.289 | 0.0102 to 0.0105 |
| Ba–Ge from 3.55 Å | 12 | 3.578 | 0.0006 | 0.0033 | 0.0149 | 3.546 to 3.613 | 0.0144 to 0.0155 |
| Ba–Ba | 4 | 3.785 | 0.0088 | 0.0026 | 0.0127 | 3.691 to 3.879 | 0.0121 to 0.0136 |

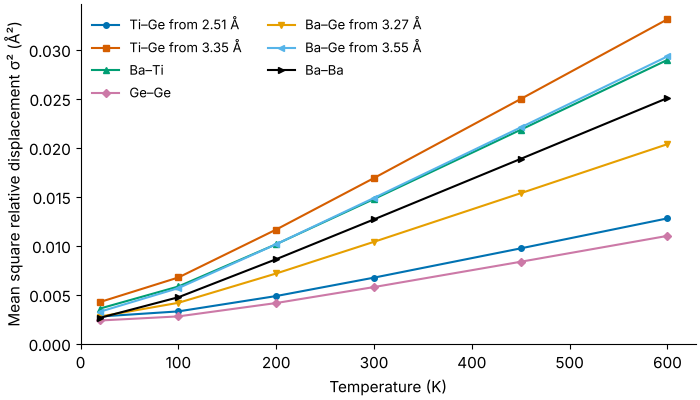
The mean σ² of each kind of near contact in S1. A stiff bond has a small value that rises slowly.

### Pair distribution

Every pair within 13.5 Å adds a Gaussian of variance σ² at its distance. With ρᵢⱼ(r) the pairs of two elements per Å and per atom, each counted from both of its atoms, ρ the atoms per Å³ and w an element's weight, G(r) = Σ wᵢ·wⱼ·ρᵢⱼ(r)/(⟨w⟩²·r) − 4πr·ρ. Here ρ = 1/18.479. For X-rays w is taken as the atomic number, and for neutrons it is the natural element's scattering length in pymatgen's table. That length is negative for Ti, whose pairs with the other elements give negative peaks. At 300 K, in 1/Å²:

| r (Å) | X-rays | neutrons |
| --- | --- | --- |
| 1.20 | −0.82 | −0.82 |
| 1.30 | −0.88 | −0.88 |
| 1.40 | −0.95 | −0.95 |
| 1.50 | −1.02 | −1.02 |
| 1.60 | −1.09 | −1.09 |
| 1.70 | −1.16 | −1.16 |
| 1.80 | −1.22 | −1.22 |
| 1.90 | −1.29 | −1.29 |
| 2.00 | −1.36 | −1.36 |
| 2.10 | −1.43 | −1.43 |
| 2.20 | −1.50 | −1.50 |
| 2.30 | −1.55 | −1.51 |
| 2.40 | −1.06 | −0.03 |
| 2.50 | 1.71 | 5.82 |
| 2.60 | 4.48 | 1.20 |
| 2.70 | 3.84 | −9.00 |
| 2.80 | 0.93 | −6.91 |
| 2.90 | −0.83 | −4.07 |
| 3.00 | −1.38 | −2.97 |
| 3.10 | −1.07 | −1.27 |
| 3.20 | 0.33 | 2.13 |
| 3.30 | 1.17 | 4.15 |
| 3.40 | 0.55 | 2.87 |
| 3.50 | 0.60 | 2.83 |
| 3.60 | 2.11 | 6.71 |
| 3.70 | 2.11 | 7.41 |
| 3.80 | −0.06 | 2.43 |
| 3.90 | −1.06 | 0.39 |
| 4.00 | −1.16 | 0.80 |
| 4.10 | −1.55 | 0.06 |
| 4.20 | −2.02 | −1.32 |
| 4.30 | −1.95 | −1.54 |
| 4.40 | −1.13 | −1.52 |
| 4.50 | 0.22 | −4.02 |
| 4.60 | 0.95 | −6.94 |
| 4.70 | 0.41 | −5.61 |
| 4.80 | 0.11 | −0.55 |
| 4.90 | 0.55 | 4.41 |
| 5.00 | 0.63 | 5.89 |
| 5.10 | 0.81 | 6.70 |
| 5.20 | 0.87 | 6.73 |
| 5.30 | −0.55 | 2.27 |
| 5.40 | −1.30 | −0.99 |
| 5.50 | −1.20 | −2.40 |
| 5.60 | −0.75 | −2.94 |
| 5.70 | 0.78 | −2.40 |
| 5.80 | 2.82 | −3.60 |
| 5.90 | 2.08 | −5.16 |
| 6.00 | 0.48 | −2.44 |
| 6.10 | 0.48 | 1.13 |
| 6.20 | 0.23 | 1.86 |
| 6.30 | −0.68 | 0.82 |
| 6.40 | −1.27 | 0.14 |
| 6.50 | −1.42 | 0.30 |
| 6.60 | −1.53 | 0.34 |
| 6.70 | −1.66 | −0.60 |
| 6.80 | −0.95 | −1.64 |
| 6.90 | 0.13 | −3.22 |
| 7.00 | 0.34 | −2.55 |
| 7.10 | 0.77 | 2.42 |
| 7.20 | 1.41 | 6.96 |
| 7.30 | 1.11 | 7.47 |
| 7.40 | −0.09 | 3.88 |
| 7.50 | −1.15 | −1.06 |
| 7.60 | −1.19 | −4.00 |
| 7.70 | −0.28 | −5.52 |
| 7.80 | 0.76 | −6.76 |
| 7.90 | 1.02 | −4.13 |
| 8.00 | 1.47 | 2.54 |

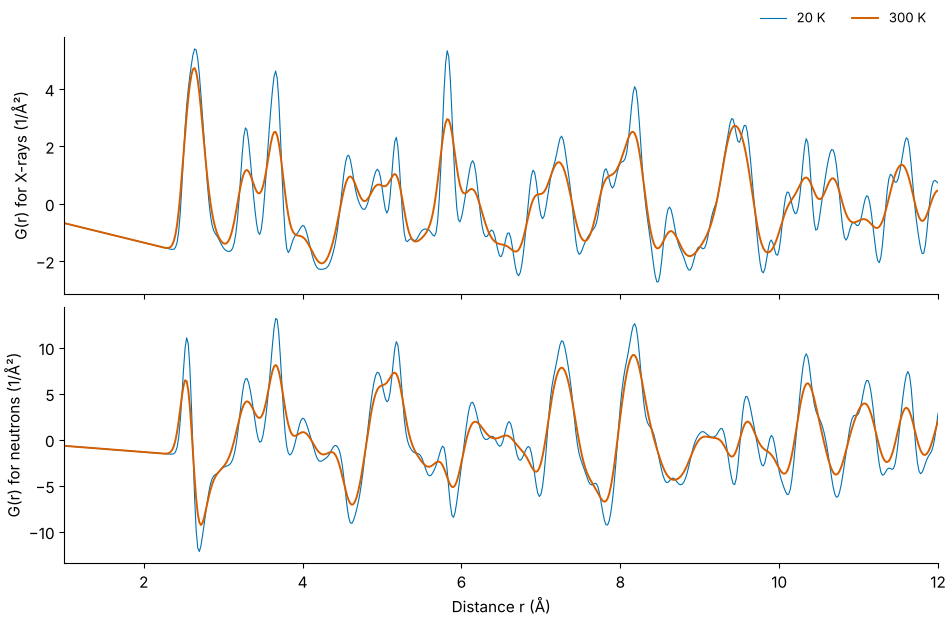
The reduced pair distribution function of S1 at 20 and 300 K, weighted for X-rays and for neutrons. The peaks' widths come from harmonic vibration alone, with no instrument's blur.

### Kinetic energies and isotopes

An atom's kinetic energy K is half of its share of every mode's energy, and its mean force constant is its mass times its mean square angular frequency. K exceeds the classical 3kT/2 by an amount that, when hot, goes as the force constant over the mass, so among one element's sites the stiffest draws the heavy isotopes most. Modes too soft to count elsewhere are given their classical energy here. For a nominal isotope one unit heavier than the element's mean mass m, whether or not it has one, ln β = (K/kT − 3/2)/(m + 1), to first order in the mass. For the first site below at 300 K that is (41.833/25.852 − 1.5)/(47.87 + 1) = 2.42×10⁻³. Between two phases at equilibrium the difference of their 1000 ln β is the vibrational part of the fractionation, per thousand. In the heaviest elements the nucleus's size matters more.

| Element | Atoms | Nearest neighbour (Å) | K at 20 K (meV) | K at 300 K | K at 600 K | Force constant (N/m) | 1000 ln β at 300 K | At 600 K |
| --- | --- | --- | --- | --- | --- | --- | --- | --- |
| Ti | 1 | 2.725 | 18.508 | 41.833 | 79.105 | 118 | 2.42 | 0.61 |
| Ti | 2 | 2.621 | 20.178 | 42.452 | 79.424 | 143 | 2.91 | 0.74 |
| Ti | 1 | 2.509 | 21.517 | 43.008 | 79.715 | 165 | 3.35 | 0.85 |
| Ti | 2 | 2.656 | 20.893 | 42.633 | 79.517 | 150 | 3.05 | 0.78 |
| Ti | 1 | 2.693 | 22.649 | 43.309 | 79.867 | 177 | 3.59 | 0.91 |
| Ti | 1 | 2.574 | 18.251 | 41.858 | 79.119 | 119 | 2.44 | 0.62 |
| Ge | 2 | 2.523 | 15.125 | 40.974 | 78.668 | 129 | 1.15 | 0.29 |
| Ge | 1 | 2.509 | 17.513 | 41.740 | 79.063 | 175 | 1.56 | 0.40 |
| Ge | 2 | 2.525 | 13.235 | 40.484 | 78.417 | 100 | 0.90 | 0.23 |
| Ge | 2 | 2.523 | 13.563 | 40.557 | 78.454 | 104 | 0.93 | 0.24 |
| Ge | 2 | 2.525 | 16.341 | 41.384 | 78.879 | 153 | 1.37 | 0.35 |
| Ge | 1 | 2.526 | 16.533 | 41.365 | 78.868 | 152 | 1.36 | 0.34 |
| Ge | 1 | 2.589 | 15.777 | 41.079 | 78.720 | 135 | 1.21 | 0.31 |
| Ge | 2 | 2.589 | 15.904 | 41.112 | 78.737 | 137 | 1.23 | 0.31 |
| Ge | 1 | 2.567 | 16.688 | 41.483 | 78.930 | 159 | 1.42 | 0.36 |
| Ge | 1 | 2.567 | 16.257 | 41.254 | 78.811 | 145 | 1.30 | 0.33 |
| Ge | 1 | 2.595 | 16.082 | 41.154 | 78.758 | 139 | 1.25 | 0.32 |
| Ba | 1 | 3.289 | 8.098 | 39.387 | 77.861 | 67 | 0.17 | 0.04 |
| Ba | 1 | 3.268 | 8.451 | 39.442 | 77.890 | 73 | 0.19 | 0.05 |

## Limits

The motion is harmonic, so the peaks are symmetric. These values have no error bar of their own.
